# The orderings of ZnFeNiI6 on framework F1

The nominal charges in ZnFeNiI6 are Zn +2, Fe +2, Ni +2 and I -1. This lists ways in which its elements can be arranged on one framework, each relaxed, atoms and cell together. These energies come from a learned interatomic potential, not from DFT, and are for static structures at zero pressure.

Framework F1 was taken from state S1. In its cell of 36 atoms, Fe, Ni and Zn share sites, which gives 34650 arrangements. With the shared sites taken as alike it has space group Cm, and 2 symmetry operations map the cell on itself. 1899 distinct ones were relaxed. A lattice cluster expansion proposed most of them, by importance sampling, but every energy is the potential's own.

The mean cell, in Å and degrees: a 8.024, b 8.026, c 20.895, α 87.4, β 98.2, γ 119.6
Its other atoms, in fractional coordinates:
I 0.703 0.116 0.640
I 0.806 0.937 0.488
I 0.591 0.312 0.801
I 0.572 0.587 0.321
I 0.572 0.088 0.321
I 0.177 0.908 0.168
I 0.308 0.937 0.489
I 0.429 0.578 0.008
I 0.422 0.068 0.980
I 0.608 0.807 0.830
I 0.675 0.909 0.169
I 0.202 0.118 0.640
I 0.205 0.617 0.640
I 0.307 0.438 0.488
I 0.089 0.809 0.801
I 0.073 0.088 0.321
I 0.072 0.589 0.321
I 0.676 0.406 0.168
I 0.807 0.437 0.488
I 0.926 0.075 0.008
I 0.922 0.569 0.980
I 0.109 0.307 0.830
I 0.176 0.409 0.169
I 0.701 0.618 0.639
The shared sites:
1 0.505 0.777 0.564
2 0.505 0.277 0.564
3 0.374 0.247 0.244
4 0.374 0.748 0.245
5 0.441 0.990 0.863
6 0.728 0.745 0.946
7 0.005 0.277 0.564
8 0.005 0.777 0.564
9 0.874 0.748 0.244
10 0.874 0.248 0.245
11 0.942 0.490 0.863
12 0.227 0.247 0.947

Each line gives the elements on the shared sites in that order, the space group before relaxing if it isn't P1, the number of arrangements that symmetry makes the same as this one, the relaxed volume in Å³/atom, and the energy in meV per atom above the lowest state of ZnFeNiI6 that the search found. These are the 100 lowest of the 1899, in no order.

Ni Ni Fe Fe Zn Zn Ni Ni Fe Fe Zn Zn, Cm, ×1, 32.72, +0.4
Ni Fe Fe Ni Fe Zn Ni Fe Zn Ni Zn Zn, ×2, 32.63, +12.5
Fe Ni Ni Fe Zn Zn Fe Ni Ni Fe Zn Zn, Cm, ×1, 32.85, +2.4
Fe Zn Fe Ni Zn Fe Ni Fe Ni Ni Zn Zn, ×2, 32.68, +12.5
Fe Fe Ni Ni Zn Zn Ni Fe Zn Ni Fe Zn, ×2, 32.68, +12.2
Fe Fe Zn Ni Zn Zn Fe Ni Ni Ni Fe Zn, ×2, 32.69, +12.3
Fe Ni Fe Ni Zn Zn Ni Fe Ni Fe Zn Zn, ×2, 32.74, +1.6
Fe Fe Ni Ni Zn Zn Ni Zn Fe Ni Zn Fe, ×2, 32.68, +12.5
Fe Fe Ni Fe Zn Zn Ni Ni Ni Fe Zn Zn, ×2, 32.84, +2.3
Ni Ni Ni Ni Zn Zn Fe Fe Fe Fe Zn Zn, ×2, 32.73, +1.5
Ni Ni Fe Fe Zn Fe Zn Ni Fe Ni Zn Zn, ×2, 32.73, +12.3
Ni Fe Ni Fe Zn Zn Ni Fe Fe Ni Zn Zn, ×2, 32.72, +1.6
Ni Ni Fe Ni Fe Zn Ni Zn Fe Fe Zn Zn, ×2, 32.68, +12.2
Ni Zn Fe Ni Zn Fe Ni Ni Fe Fe Zn Zn, ×2, 32.67, +12.1
Ni Ni Fe Zn Zn Zn Ni Ni Fe Fe Fe Zn, ×2, 32.72, +12.1
Ni Fe Fe Ni Zn Zn Fe Ni Fe Ni Zn Zn, ×2, 32.65, +1.1
Ni Zn Fe Ni Zn Fe Ni Fe Fe Ni Zn Zn, ×2, 32.61, +12.4
Ni Ni Ni Fe Zn Zn Fe Ni Fe Fe Zn Zn, ×2, 32.79, +1.7
Fe Fe Fe Ni Zn Fe Ni Zn Ni Ni Zn Zn, ×2, 32.67, +12.5
Fe Fe Ni Ni Zn Zn Ni Fe Ni Fe Zn Zn, ×2, 32.77, +1.6
Ni Ni Fe Ni Zn Zn Ni Fe Fe Fe Zn Zn, ×2, 32.69, +1.0
Ni Ni Fe Fe Zn Zn Ni Ni Fe Zn Fe Zn, ×2, 32.73, +12.1
Ni Ni Zn Fe Zn Zn Ni Ni Fe Fe Fe Zn, ×2, 32.74, +12.2
Fe Ni Ni Fe Zn Zn Fe Fe Ni Ni Zn Zn, ×2, 32.78, +1.6
Fe Fe Fe Ni Zn Zn Fe Ni Ni Ni Zn Zn, ×2, 32.68, +1.0
Zn Fe Ni Ni Fe Zn Fe Fe Ni Ni Zn Zn, ×2, 32.72, +12.1
Ni Fe Fe Fe Zn Zn Ni Fe Ni Ni Zn Zn, ×2, 32.72, +1.6
Ni Ni Zn Fe Fe Zn Ni Ni Fe Fe Zn Zn, ×2, 32.74, +12.2
Fe Ni Fe Ni Zn Zn Fe Ni Fe Ni Zn Zn, Cm, ×1, 32.66, +1.4
Fe Fe Fe Ni Zn Zn Ni Ni Fe Ni Zn Zn, ×2, 32.64, +1.1
Fe Zn Ni Ni Zn Fe Ni Fe Fe Ni Zn Zn, ×2, 32.68, +12.5
Ni Fe Ni Ni Zn Zn Fe Fe Zn Ni Fe Zn, ×2, 32.67, +12.2
Ni Ni Fe Ni Zn Zn Fe Fe Ni Fe Zn Zn, ×2, 32.72, +1.6
Fe Zn Ni Ni Zn Zn Fe Fe Ni Ni Zn Fe, ×2, 32.68, +12.0
Fe Fe Fe Ni Zn Zn Ni Zn Ni Ni Zn Fe, ×2, 32.67, +12.5
Ni Zn Fe Ni Zn Zn Ni Fe Fe Ni Zn Fe, ×2, 32.61, +12.4
Fe Ni Ni Ni Zn Zn Ni Fe Fe Fe Zn Zn, ×2, 32.75, +1.6
Ni Ni Fe Ni Zn Zn Ni Zn Fe Fe Fe Zn, ×2, 32.68, +12.2
Ni Ni Fe Fe Zn Zn Fe Ni Ni Fe Zn Zn, ×2, 32.79, +1.7
Fe Fe Ni Ni Zn Fe Ni Zn Fe Ni Zn Zn, ×2, 32.67, +12.5
Ni Fe Zn Ni Zn Zn Fe Fe Ni Ni Zn Fe, ×2, 32.68, +12.2
Ni Fe Fe Ni Zn Fe Fe Zn Ni Ni Zn Zn, ×2, 32.67, +12.5
Ni Ni Fe Fe Zn Zn Ni Zn Fe Ni Fe Zn, ×2, 32.69, +12.2
Ni Fe Ni Ni Zn Zn Fe Fe Ni Fe Zn Zn, ×2, 32.78, +1.6
Fe Fe Ni Ni Fe Zn Ni Fe Zn Ni Zn Zn, ×2, 32.68, +12.2
Fe Fe Zn Ni Fe Zn Fe Ni Ni Ni Zn Zn, ×2, 32.70, +12.3
Fe Fe Ni Ni Zn Zn Fe Zn Ni Ni Zn Fe, ×2, 32.70, +12.0
Fe Zn Fe Ni Zn Zn Ni Fe Ni Ni Zn Fe, ×2, 32.67, +12.5
Ni Ni Fe Fe Zn Zn Ni Fe Ni Fe Zn Zn, ×2, 32.78, +1.6
Fe Ni Zn Ni Fe Zn Fe Fe Ni Ni Zn Zn, ×2, 32.70, +12.3
Ni Fe Ni Ni Zn Zn Fe Fe Zn Ni Zn Fe, ×2, 32.70, +12.2
Fe Ni Fe Ni Zn Zn Ni Ni Fe Fe Zn Zn, ×2, 32.71, +1.2
Ni Ni Zn Fe Zn Fe Ni Ni Fe Fe Zn Zn, ×2, 32.73, +12.2
Ni Ni Fe Fe Zn Fe Ni Ni Fe Zn Zn Zn, ×2, 32.73, +12.1
Zn Fe Ni Ni Zn Fe Fe Fe Ni Ni Zn Zn, ×2, 32.72, +12.1
Ni Fe Fe Ni Zn Zn Fe Fe Ni Ni Zn Zn, ×2, 32.67, +1.0
Fe Ni Fe Fe Zn Zn Ni Ni Fe Ni Zn Zn, ×2, 32.71, +1.1
Ni Fe Fe Ni Fe Zn Fe Zn Ni Ni Zn Zn, ×2, 32.67, +12.5
Ni Ni Fe Ni Zn Zn Zn Ni Fe Fe Fe Zn, ×2, 32.73, +12.3
Fe Fe Ni Ni Zn Zn Ni Ni Fe Fe Zn Zn, ×2, 32.73, +1.6
Fe Fe Ni Ni Zn Zn Fe Zn Ni Ni Fe Zn, ×2, 32.70, +12.0
Ni Fe Fe Ni Zn Zn Fe Ni Ni Fe Zn Zn, ×2, 32.74, +1.5
Ni Zn Ni Ni Zn Zn Fe Fe Fe Ni Fe Zn, ×2, 32.66, +12.5
Fe Fe Ni Ni Fe Zn Ni Zn Fe Ni Zn Zn, ×2, 32.68, +12.5
Fe Ni Ni Ni Zn Zn Fe Ni Fe Fe Zn Zn, ×2, 32.76, +1.8
Ni Fe Ni Fe Zn Zn Ni Fe Ni Fe Zn Zn, Cm, ×1, 32.81, +2.3
Ni Fe Zn Ni Fe Zn Ni Fe Fe Ni Zn Zn, ×2, 32.63, +12.5
Fe Fe Zn Ni Zn Fe Fe Ni Ni Ni Zn Zn, ×2, 32.70, +12.3
Ni Fe Fe Ni Zn Zn Ni Fe Zn Ni Zn Fe, ×2, 32.63, +12.5
Ni Ni Fe Zn Zn Fe Ni Ni Fe Fe Zn Zn, ×2, 32.73, +12.1
Ni Zn Fe Ni Zn Zn Ni Ni Fe Fe Fe Zn, ×2, 32.68, +12.2
Fe Ni Ni Fe Zn Zn Fe Ni Fe Ni Zn Zn, ×2, 32.76, +1.8
Ni Ni Fe Ni Zn Zn Ni Zn Fe Fe Zn Fe, ×2, 32.67, +12.1
Fe Ni Fe Ni Zn Zn Fe Fe Ni Ni Zn Zn, ×2, 32.68, +1.1
Ni Ni Fe Fe Fe Zn Zn Ni Fe Ni Zn Zn, ×2, 32.74, +12.4
Fe Fe Ni Fe Zn Zn Fe Ni Ni Ni Zn Zn, ×2, 32.78, +1.6
Ni Ni Fe Ni Zn Fe Ni Zn Fe Fe Zn Zn, ×2, 32.66, +12.1
Ni Fe Ni Ni Zn Zn Fe Fe Fe Ni Zn Zn, ×2, 32.68, +1.0
Ni Ni Fe Fe Zn Fe Ni Zn Fe Ni Zn Zn, ×2, 32.68, +12.1
Ni Ni Fe Ni Fe Zn Zn Ni Fe Fe Zn Zn, ×2, 32.73, +12.4
Fe Zn Fe Ni Fe Zn Ni Fe Ni Ni Zn Zn, ×2, 32.67, +12.5
Ni Ni Ni Fe Zn Zn Ni Fe Fe Fe Zn Zn, ×2, 32.77, +1.6
Ni Fe Fe Ni Fe Zn Ni Zn Fe Ni Zn Zn, ×2, 32.61, +12.4
Fe Fe Zn Ni Zn Zn Fe Ni Ni Ni Zn Fe, ×2, 32.70, +12.3
Fe Fe Ni Ni Fe Zn Fe Zn Ni Ni Zn Zn, ×2, 32.70, +12.0
Ni Fe Fe Ni Zn Zn Ni Ni Fe Fe Zn Zn, ×2, 32.68, +1.0
Fe Fe Ni Ni Zn Zn Ni Fe Zn Ni Zn Fe, ×2, 32.68, +12.2
Zn Ni Fe Fe Zn Fe Ni Ni Fe Ni Zn Zn, ×2, 32.72, +12.3
Fe Fe Ni Ni Fe Zn Zn Fe Ni Ni Zn Zn, ×2, 32.72, +12.1
Ni Ni Zn Fe Zn Zn Ni Ni Fe Fe Zn Fe, ×2, 32.74, +12.2
Ni Fe Fe Ni Zn Zn Ni Fe Fe Ni Zn Zn, Cm, ×1, 32.62, +1.0
Fe Fe Ni Ni Zn Zn Fe Fe Ni Ni Zn Zn, Cm, ×1, 32.70, +0.4
Zn Fe Ni Ni Zn Zn Fe Fe Ni Ni Zn Fe, ×2, 32.70, +12.1
Fe Ni Ni Fe Zn Zn Ni Fe Ni Fe Zn Zn, ×2, 32.84, +2.3
Ni Zn Fe Ni Fe Zn Ni Fe Fe Ni Zn Zn, ×2, 32.63, +12.4
Ni Fe Ni Ni Zn Fe Fe Fe Zn Ni Zn Zn, ×2, 32.68, +12.2
Ni Fe Ni Ni Zn Zn Fe Ni Fe Fe Zn Zn, ×2, 32.75, +1.6
Fe Fe Fe Ni Zn Zn Ni Ni Ni Fe Zn Zn, ×2, 32.73, +1.6
Fe Ni Zn Ni Zn Zn Fe Fe Ni Ni Fe Zn, ×2, 32.70, +12.4
Zn Ni Fe Ni Zn Fe Ni Ni Fe Fe Zn Zn, ×2, 32.73, +12.4

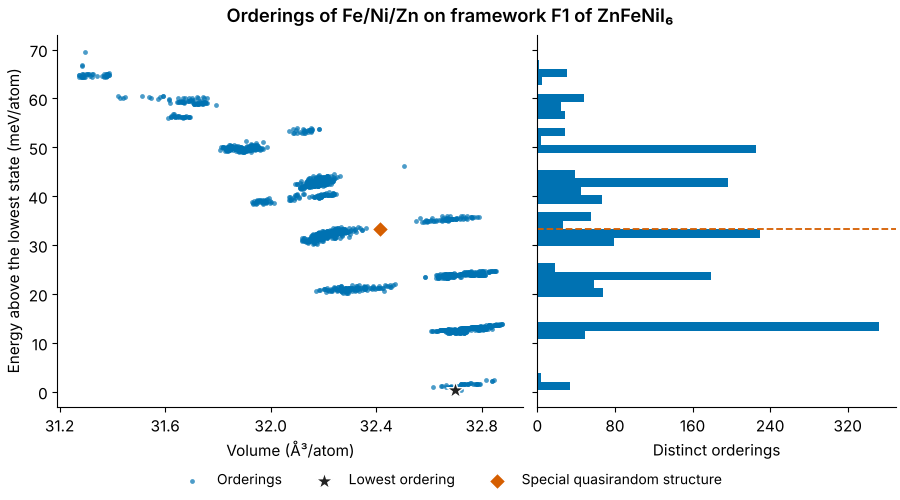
A sample of 1,899 orderings of Fe/Ni/Zn in the 36-atom cell of framework F1, weighted towards low energies, lies from +0.4 to +69.6 meV/atom once relaxed. The special quasirandom structure lies at +33.4.
